# Thermoelectric transport: KAsPo3, polymorph S37

The bands are VASP's, in r²SCAN, with a Hubbard U where the polymorph has one.

The nominal charges in KAsPo3 are K +1, As +5 and Po -2.

## Thermoelectric transport in KAsPo3 (S37)

The values are those of state S15, which stands for the polymorph. The bands, and any rates of scattering, are those of the calculation of the carriers.

### From the bands alone

The Seebeck coefficient S is the mean entropy that a carrier takes with it, over its charge. It depends on how the time between collisions changes with energy, and not on its size, so with few carriers, all of one kind, the bands nearly settle it. Rigid bands are filled to each doping. Two simple models show how much it hangs on the scattering: one time for all carriers, and a rate in proportion to the density of states, as sound waves give. σ/τ is the conductivity for each second of that one time. A mean S is tr(σS)/tr σ, in which each direction counts by its conductivity, so off-diagonal terms can put it outside the three entries shown. The second model's rate can turn the sign of S, which is that model's doing and no prediction. Where heat excites about as many carriers as the doping gives, electrons and holes cancel in S, which then hangs on the gap and on the ratio of their times.

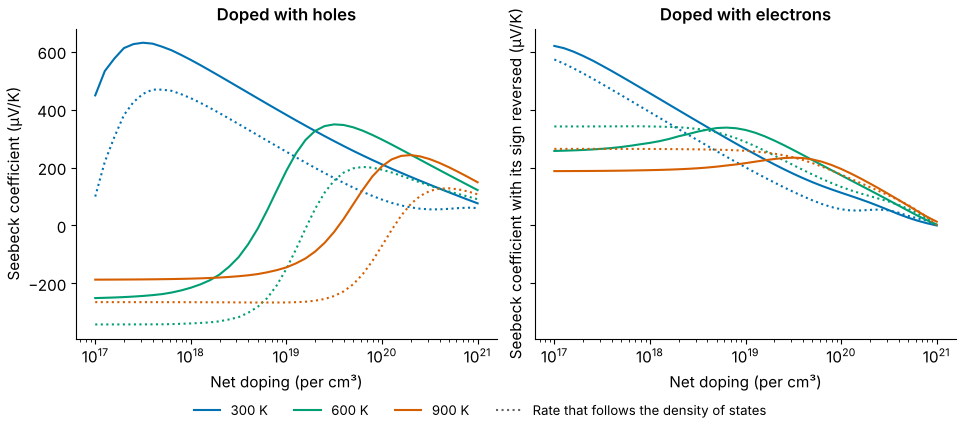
The Seebeck coefficient of KAsPo3 (S37) from its bands alone, for grains side by side. Solid lines give every carrier the same time between collisions, and dotted ones a rate of scattering in proportion to the density of states.

With holes, BoltzTraP2's sums give the following, with S in μV/K:

| T (K) | Net doping per cm³ | Fermi level into the band (eV) | S xx | S yy | S zz | Mean S | Mean S in the second model | σ/τ (S/(m s)) |
| --- | --- | --- | --- | --- | --- | --- | --- | --- |
| 300 | 10¹⁷ | −0.155 | +52 | +699 | +726 | +449 | +100 | 5.04×10¹⁵ |
| 300 | 3×10¹⁷ | −0.128 | +494 | +679 | +698 | +631 | +451 | 1.19×10¹⁶ |
| 300 | 10¹⁸ | −0.097 | +507 | +587 | +603 | +571 | +439 | 3.82×10¹⁶ |
| 300 | 3×10¹⁸ | −0.068 | +424 | +494 | +509 | +482 | +354 | 1.14×10¹⁷ |
| 300 | 10¹⁹ | −0.036 | +324 | +393 | +407 | +381 | +254 | 3.76×10¹⁷ |
| 300 | 3×10¹⁹ | −0.006 | +237 | +306 | +317 | +295 | +167 | 1.10×10¹⁸ |
| 300 | 10²⁰ | +0.032 | +153 | +222 | +225 | +211 | +89 | 3.44×10¹⁸ |
| 300 | 3×10²⁰ | +0.073 | +91 | +154 | +150 | +144 | +56 | 9.08×10¹⁸ |
| 300 | 10²¹ | +0.139 | +38 | +80 | +81 | +76 | +60 | 2.46×10¹⁹ |
| 600 | 10¹⁷ | −0.213 | −417 | +284 | +262 | −250 | −341 | 4.90×10¹⁷ |
| 600 | 3×10¹⁷ | −0.212 | −417 | +294 | +272 | −244 | −341 | 4.81×10¹⁷ |
| 600 | 10¹⁸ | −0.206 | −415 | +326 | +307 | −215 | −338 | 4.55×10¹⁷ |
| 600 | 3×10¹⁸ | −0.192 | −400 | +394 | +383 | −117 | −318 | 4.05×10¹⁷ |
| 600 | 10¹⁹ | −0.152 | −234 | +455 | +456 | +189 | −149 | 4.30×10¹⁷ |
| 600 | 3×10¹⁹ | −0.099 | +132 | +406 | +408 | +349 | +148 | 8.84×10¹⁷ |
| 600 | 10²⁰ | −0.034 | +219 | +312 | +312 | +296 | +192 | 2.72×10¹⁸ |
| 600 | 3×10²⁰ | +0.032 | +158 | +224 | +223 | +213 | +140 | 7.72×10¹⁸ |
| 600 | 10²¹ | +0.124 | +84 | +132 | +130 | +122 | +91 | 2.28×10¹⁹ |
| 900 | 10¹⁷ | −0.238 | −317 | +285 | +250 | −187 | −264 | 2.78×10¹⁸ |
| 900 | 3×10¹⁷ | −0.238 | −317 | +286 | +251 | −186 | −264 | 2.77×10¹⁸ |
| 900 | 10¹⁸ | −0.237 | −318 | +290 | +255 | −183 | −265 | 2.74×10¹⁸ |
| 900 | 3×10¹⁸ | −0.233 | −319 | +299 | +265 | −176 | −265 | 2.67×10¹⁸ |
| 900 | 10¹⁹ | −0.220 | −323 | +325 | +296 | −144 | −266 | 2.46×10¹⁸ |
| 900 | 3×10¹⁹ | −0.187 | −316 | +362 | +344 | −31 | −246 | 2.18×10¹⁸ |
| 900 | 10²⁰ | −0.113 | −154 | +342 | +334 | +204 | −70 | 2.89×10¹⁸ |
| 900 | 3×10²⁰ | −0.023 | +94 | +262 | +255 | +231 | +116 | 6.89×10¹⁸ |
| 900 | 10²¹ | +0.097 | +108 | +165 | +156 | +149 | +108 | 2.04×10¹⁹ |

With four different tenths of the k-points left out of the fit, the mean S at 300 K and 10¹⁹ holes per cm³ is +380.9, +379.6, +380.1 and +383.8.

With electrons, BoltzTraP2's sums give the following, with S in μV/K:

| T (K) | Net doping per cm³ | Fermi level into the band (eV) | S xx | S yy | S zz | Mean S | Mean S in the second model | σ/τ (S/(m s)) |
| --- | --- | --- | --- | --- | --- | --- | --- | --- |
| 300 | 10¹⁷ | −0.130 | −642 | −440 | −457 | −619 | −573 | 1.52×10¹⁶ |
| 300 | 3×10¹⁷ | −0.103 | −561 | −507 | −516 | −555 | −492 | 4.24×10¹⁶ |
| 300 | 10¹⁸ | −0.072 | −459 | −427 | −435 | −456 | −391 | 1.40×10¹⁷ |
| 300 | 3×10¹⁸ | −0.042 | −366 | −336 | −344 | −363 | −298 | 4.17×10¹⁷ |
| 300 | 10¹⁹ | −0.007 | −267 | −235 | −245 | −264 | −201 | 1.37×10¹⁸ |
| 300 | 3×10¹⁹ | +0.030 | −186 | −150 | −162 | −182 | −120 | 3.99×10¹⁸ |
| 300 | 10²⁰ | +0.088 | −117 | −74 | −89 | −113 | −56 | 1.22×10¹⁹ |
| 300 | 3×10²⁰ | +0.170 | −58 | −18 | −31 | −56 | −53 | 3.20×10¹⁹ |
| 300 | 10²¹ | +0.438 | 0 | −11 | +2 | 0 | +1 | 6.22×10¹⁹ |
| 600 | 10¹⁷ | −0.142 | −417 | +274 | +251 | −257 | −342 | 4.99×10¹⁷ |
| 600 | 3×10¹⁷ | −0.140 | −417 | +264 | +240 | −264 | −342 | 5.09×10¹⁷ |
| 600 | 10¹⁸ | −0.135 | −415 | +226 | +199 | −285 | −342 | 5.45×10¹⁷ |
| 600 | 3×10¹⁸ | −0.120 | −404 | +114 | +84 | −322 | −334 | 6.77×10¹⁷ |
| 600 | 10¹⁹ | −0.079 | −353 | −130 | −157 | −330 | −288 | 1.33×10¹⁸ |
| 600 | 3×10¹⁹ | −0.021 | −271 | −193 | −211 | −264 | −212 | 3.56×10¹⁸ |
| 600 | 10²⁰ | +0.058 | −178 | −122 | −137 | −173 | −133 | 1.11×10¹⁹ |
| 600 | 3×10²⁰ | +0.162 | −94 | −43 | −53 | −91 | −85 | 2.98×10¹⁹ |
| 600 | 10²¹ | +0.436 | −2 | −61 | −44 | −4 | +2 | 6.03×10¹⁹ |
| 900 | 10¹⁷ | −0.118 | −317 | +284 | +248 | −188 | −264 | 2.78×10¹⁸ |
| 900 | 3×10¹⁷ | −0.118 | −317 | +283 | +247 | −188 | −264 | 2.79×10¹⁸ |
| 900 | 10¹⁸ | −0.117 | −316 | +280 | +243 | −191 | −264 | 2.82×10¹⁸ |
| 900 | 3×10¹⁸ | −0.113 | −314 | +270 | +232 | −197 | −263 | 2.90×10¹⁸ |
| 900 | 10¹⁹ | −0.100 | −306 | +231 | +189 | −215 | −258 | 3.24×10¹⁸ |
| 900 | 3×10¹⁹ | −0.065 | −279 | +109 | +64 | −234 | −237 | 4.51×10¹⁸ |
| 900 | 10²⁰ | +0.021 | −205 | −74 | −99 | −195 | −176 | 1.05×10¹⁹ |
| 900 | 3×10²⁰ | +0.147 | −116 | −70 | −74 | −112 | −107 | 2.74×10¹⁹ |
| 900 | 10²¹ | +0.429 | −8 | −149 | −116 | −13 | −1 | 5.74×10¹⁹ |

With four different tenths of the k-points left out of the fit, the mean S at 300 K and 10¹⁹ electrons per cm³ is −263.9, −263.7, −264.3 and −263.9.

### Limits

The error bar on a Seebeck coefficient from the bands alone is its largest change when a tenth of the k-points is left out of the fit. That covers the sampling alone, and not the functional or the model. At the edges HSE06 makes the holes 0.72 times as heavy and the electrons 0.98 times as heavy as r²SCAN does. The mobilities rest on r²SCAN's masses, and where polar phonons rule they go about as the mass to the power −3/2. Spin–orbit coupling is left out of S15, though heavy elements make up much of a band edge in the run that relaxed the cell, so that side's mass is uncertain. No power factor is given. The least direct gap is under 0.5 eV in the r²SCAN+rVV10 run that relaxed the cell, so the lightest mass is probably too small. The bands are taken as rigid, and as they are at 0 K. Whether the crystal can be doped so far, or survives these temperatures, isn't decided here.
